# Thermal expansion and heat capacity: BaSrHgPbO4, polymorph F1

The nominal charges in BaSrHgPbO4 are Ba +2, Sr +2, Hg +2, Pb +2 and O -2.

The phonons here are calculated in the learned interatomic potential that was used for the structure search.

A harmonic crystal doesn't expand. A real one does because its frequencies change with strain, so that straining it can lower the phonons' free energy at the cost of some elastic energy. Two routes are taken. The first expands to first order about the static structure, which gives every direction. The second finds the least of the free energy over several volumes, which also gives the bulk modulus against temperature, but it keeps the static shape of the cell at each volume. Neither includes the change of frequency that the phonons' own amplitudes bring.

Polymorph F1's values are those of ordering F1-1 (Cm, 8 atoms) alone. It stands for 99% of the weight at 300 K, which is its own and that of any other orderings that weren't calculated and are assigned to it. It is periodic, so disorder among the sites isn't included.

## Polymorph F1

The ordering (Cm, 8 atoms) was taken from DFT and relaxed again in the learned potential, since phonons need a structure at rest in the forces that are used. Its volume went from 19.246 to 19.174 Å³ per atom, a change of −0.4%, and the furthest that an atom moved within the cell was 0.043 Å. The conventional cell is then a = 13.863, b = 3.792 and c = 6.271 Å, with α = 90.0°, β = 111.5° and γ = 90.0°.

The force constants come from moving each of the 8 atoms of the primitive cell by ±0.02 Å along three axes, in a supercell of 1720 atoms. On a mesh of 18×12×10 wave vectors, which avoids Γ, the frequencies reach 20.01 THz and average 6.83 THz. As interpolated, the lowest is imaginary, at 0.37i THz, and the 0.02% of the modes that are imaginary or under 0.1 THz are left out of every sum.

The softest interpolated modes were calculated again in supercells that hold their wave vectors, which are given in the conventional cell's reciprocal axes.

| q | Atoms in the supercell | Lowest mode as interpolated (THz) | Calculated directly (THz) |
| --- | --- | --- | --- |
| (0, 0, 1/8) | 64 | 0.46i | 0.36 |

The mesh's modes are spread as follows, per atom of the crystal. Each mode is divided among the elements by their shares of its kinetic energy.

| Frequency (THz) | All | O | Sr | Ba | Hg | Pb |
| --- | --- | --- | --- | --- | --- | --- |
| 0.00 to 0.67 | 0.0084 | 0.0008 | 0.0010 | 0.0017 | 0.0024 | 0.0026 |
| 0.67 to 1.33 | 0.1201 | 0.0097 | 0.0077 | 0.0231 | 0.0285 | 0.0512 |
| 1.33 to 2.00 | 0.3840 | 0.0204 | 0.0170 | 0.0405 | 0.1912 | 0.1149 |
| 2.00 to 2.67 | 0.2803 | 0.0205 | 0.0186 | 0.0571 | 0.0852 | 0.0990 |
| 2.67 to 3.33 | 0.2139 | 0.0126 | 0.0414 | 0.1039 | 0.0280 | 0.0280 |
| 3.33 to 4.00 | 0.2058 | 0.0123 | 0.0774 | 0.0747 | 0.0070 | 0.0343 |
| 4.00 to 4.67 | 0.1135 | 0.0081 | 0.0711 | 0.0195 | 0.0091 | 0.0057 |
| 4.67 to 5.34 | 0.1733 | 0.0108 | 0.1050 | 0.0420 | 0.0028 | 0.0127 |
| 5.34 to 6.00 | 0.0001 | 0.0000 | 0.0001 | 0.0000 | 0.0000 | 0.0000 |
| 6.00 to 6.67 | 0.0340 | 0.0292 | 0.0025 | 0.0003 | 0.0001 | 0.0019 |
| 6.67 to 7.34 | 0.2345 | 0.2102 | 0.0158 | 0.0020 | 0.0008 | 0.0058 |
| 7.34 to 8.00 | 0.1623 | 0.1515 | 0.0045 | 0.0020 | 0.0010 | 0.0033 |
| 8.00 to 8.67 | 0.1781 | 0.1676 | 0.0049 | 0.0020 | 0.0014 | 0.0022 |
| 8.67 to 9.34 | 0.1684 | 0.1607 | 0.0028 | 0.0021 | 0.0010 | 0.0018 |
| 9.34 to 10.00 | 0.0998 | 0.0955 | 0.0009 | 0.0005 | 0.0006 | 0.0022 |
| 10.00 to 10.67 | 0.0640 | 0.0608 | 0.0007 | 0.0007 | 0.0003 | 0.0015 |
| 10.67 to 11.34 | 0.0898 | 0.0861 | 0.0013 | 0.0009 | 0.0003 | 0.0012 |
| 11.34 to 12.00 | 0.0860 | 0.0819 | 0.0014 | 0.0014 | 0.0002 | 0.0011 |
| 12.00 to 12.67 | 0.0076 | 0.0070 | 0.0003 | 0.0002 | 0.0000 | 0.0002 |
| 12.67 to 13.34 | 0.0005 | 0.0004 | 0.0000 | 0.0000 | 0.0000 | 0.0000 |
| 15.34 to 16.01 | 0.0578 | 0.0550 | 0.0002 | 0.0000 | 0.0003 | 0.0022 |
| 16.01 to 16.67 | 0.0671 | 0.0635 | 0.0002 | 0.0001 | 0.0008 | 0.0025 |
| 16.67 to 17.34 | 0.0683 | 0.0661 | 0.0000 | 0.0000 | 0.0020 | 0.0001 |
| 17.34 to 18.01 | 0.0561 | 0.0548 | 0.0001 | 0.0001 | 0.0009 | 0.0003 |
| 18.01 to 18.67 | 0.0427 | 0.0390 | 0.0000 | 0.0000 | 0.0037 | 0.0000 |
| 18.67 to 19.34 | 0.0684 | 0.0623 | 0.0001 | 0.0000 | 0.0060 | 0.0001 |
| 19.34 to 20.01 | 0.0146 | 0.0132 | 0.0000 | 0.0000 | 0.0013 | 0.0001 |

### Heat capacity and entropy

With x = hν/kT, a mode adds k·x²eˣ/(eˣ − 1)² to the heat capacity, k[x/(eˣ − 1) − ln(1 − e⁻ˣ)] to the entropy, and hν/2 + kT ln(1 − e⁻ˣ) to the free energy. These are averaged over the mesh, and given per atom. The mean square frequency is 72.11 THz², which corresponds to a Debye temperature of (h/k)·√(5⟨ν²⟩/3) = 526 K.

| T (K) | Free energy (meV) | Energy (meV) | Entropy (k) | Cv (k) | Cv (J/(g K)) |
| --- | --- | --- | --- | --- | --- |
| 0 | 42.39 | 42.39 | 0.0000 | 0.0000 | 0.0000 |
| 30 | 42.21 | 42.82 | 0.2352 | 0.4947 | 0.0472 |
| 40 | 41.94 | 43.35 | 0.4088 | 0.7169 | 0.0684 |
| 50 | 41.51 | 44.05 | 0.5897 | 0.9071 | 0.0866 |
| 75 | 39.75 | 46.44 | 1.0346 | 1.2980 | 0.1239 |
| 100 | 37.07 | 49.58 | 1.4524 | 1.6095 | 0.1537 |
| 125 | 33.52 | 53.33 | 1.8392 | 1.8566 | 0.1772 |
| 150 | 29.17 | 57.55 | 2.1956 | 2.0519 | 0.1959 |
| 200 | 18.31 | 67.03 | 2.8271 | 2.3305 | 0.2225 |
| 250 | 4.93 | 77.49 | 3.3678 | 2.5107 | 0.2397 |
| 300 | −10.61 | 88.58 | 3.8369 | 2.6309 | 0.2512 |
| 350 | −28.05 | 100.11 | 4.2491 | 2.7136 | 0.2591 |
| 400 | −47.16 | 111.93 | 4.6155 | 2.7723 | 0.2647 |
| 450 | −67.77 | 123.98 | 4.9446 | 2.8152 | 0.2688 |
| 500 | −89.73 | 136.18 | 5.2430 | 2.8472 | 0.2718 |
| 600 | −137.22 | 160.92 | 5.7663 | 2.8909 | 0.2760 |
| 700 | −188.89 | 185.96 | 6.2141 | 2.9184 | 0.2786 |
| 800 | −244.16 | 211.19 | 6.6051 | 2.9367 | 0.2804 |
| 900 | −302.60 | 236.55 | 6.9518 | 2.9495 | 0.2816 |
| 1000 | −363.87 | 262.01 | 7.2630 | 2.9587 | 0.2825 |

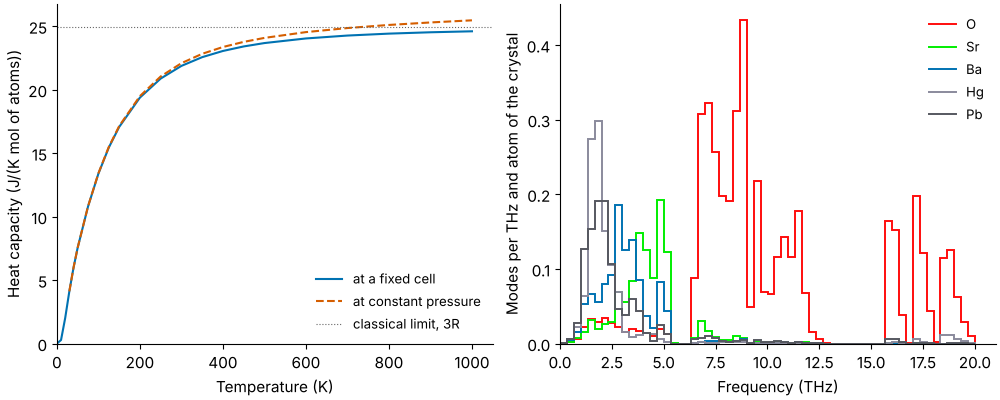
The lattice's heat capacity in F1 (left), and the density of the phonons from which it comes, divided among the elements by their shares of each mode's kinetic energy (right).

### Stiffness

The cell was strained by ±0.6% in each of the six Voigt directions, with shears as engineering strains, and its atoms were relaxed each time. x, y and z are the Cartesian axes in which the conventional cell's unit vectors are a = (1.000, 0.000, 0.000), b = (0.000, 1.000, 0.000), c = (−0.366, 0.000, 0.931). Stresses are in GPa, and positive in tension.

| Strain | xx | yy | zz | yz | xz | xy | Energy (meV/atom) | Largest shift (Å) |
| --- | --- | --- | --- | --- | --- | --- | --- | --- |
| +xx | 0.453 | 0.189 | 0.236 | 0.000 | 0.137 | 0.000 | 0.163 | 0.009 |
| −xx | −0.467 | −0.201 | −0.248 | 0.000 | −0.141 | 0.000 | 0.167 | 0.010 |
| +yy | 0.192 | 0.504 | 0.245 | 0.000 | 0.027 | 0.000 | 0.182 | 0.010 |
| −yy | −0.198 | −0.518 | −0.250 | 0.000 | −0.026 | 0.000 | 0.185 | 0.010 |
| +zz | 0.233 | 0.239 | 0.819 | 0.000 | 0.117 | 0.000 | 0.296 | 0.015 |
| −zz | −0.250 | −0.256 | −0.850 | 0.000 | −0.118 | 0.000 | 0.304 | 0.015 |
| +yz | 0.000 | 0.000 | −0.002 | 0.192 | 0.001 | 0.001 | 0.069 | 0.005 |
| −yz | 0.000 | 0.000 | −0.002 | −0.192 | 0.001 | −0.001 | 0.069 | 0.005 |
| +xz | 0.138 | 0.025 | 0.115 | 0.000 | 0.148 | 0.000 | 0.053 | 0.008 |
| −xz | −0.142 | −0.028 | −0.120 | 0.000 | −0.145 | 0.000 | 0.052 | 0.008 |
| +xy | −0.003 | −0.001 | −0.002 | 0.001 | 0.000 | 0.151 | 0.055 | 0.006 |
| −xy | −0.003 | −0.002 | −0.002 | −0.001 | 0.000 | −0.151 | 0.055 | 0.006 |

Each column of the stiffness is the difference between two such stresses over 0.012. So C₁₁ = (0.453 − (−0.467))/0.012 = 76.7 GPa. Making the matrix symmetric and giving it the relaxed structure's symmetry changes no entry by more than 0.1 GPa.

| C (GPa) | xx | yy | zz | yz | xz | xy |
| --- | --- | --- | --- | --- | --- | --- |
| xx | 76.7 | 32.5 | 40.2 | 0.0 | 23.3 | 0.0 |
| yy | 32.5 | 85.2 | 41.3 | 0.0 | 4.4 | 0.0 |
| zz | 40.2 | 41.3 | 139.0 | 0.0 | 19.6 | 0.0 |
| yz | 0.0 | 0.0 | 0.0 | 32.0 | 0.0 | 0.1 |
| xz | 23.3 | 4.4 | 19.6 | 0.0 | 24.4 | 0.0 |
| xy | 0.0 | 0.0 | 0.0 | 0.1 | 0.0 | 25.2 |

Its least eigenvalue is 14.1 GPa, so it resists every strain. Its inverse is the compliance S, and one over the sum of S's upper left nine entries is the static bulk modulus under even pressure, 42.8 GPa.

### Grüneisen parameters

The force constants were calculated again in each of the twelve strained cells. A mode with eigenvector e and angular frequency ω then has γᵢ = −⟨e|∂D/∂εᵢ|e⟩/(2ω²) = −∂ln ω/∂εᵢ, where D is the dynamical matrix, and its volume parameter is the mean of γ along x, y and z. The optical modes at Γ are these. Each tensor is given the relaxed structure's symmetry, since a supercell can have less. Modes within 0.005 THz share their mean. No separate long-range electric term is added to the phonons, so the splitting of longitudinal from transverse optical modes is missing at Γ and rough near it.

| Mode | THz | Mostly | γ xx | γ yy | γ zz | γ volume |
| --- | --- | --- | --- | --- | --- | --- |
| 4 | 1.36 | Hg 43% | 0.92 | 0.36 | −0.28 | 0.33 |
| 5 | 1.61 | Hg 46% | 1.71 | 0.16 | 1.08 | 0.99 |
| 6 | 2.02 | Pb 51% | 1.14 | 0.97 | 0.96 | 1.02 |
| 7 | 2.63 | Ba 66% | 0.67 | −0.06 | 1.30 | 0.64 |
| 8 | 2.67 | Hg 43% | 1.17 | 0.97 | 1.30 | 1.15 |
| 9 | 3.02 | Sr 73% | 0.74 | 0.95 | 1.17 | 0.95 |
| 10 | 3.65 | Ba 52% | 1.09 | 1.56 | 3.71 | 2.12 |
| 11 | 4.73 | Sr 60% | 1.11 | 1.27 | 0.93 | 1.11 |
| 12 | 5.28 | Sr 56% | 1.49 | 1.06 | 1.65 | 1.40 |
| 13 | 6.68 | O 98% | 2.31 | 2.82 | 1.49 | 2.21 |
| 14 | 7.12 | O 93% | 0.30 | 2.37 | 0.45 | 1.04 |
| 15 | 7.16 | O 90% | 1.09 | 1.73 | 1.61 | 1.48 |
| 16 | 7.95 | O 92% | 1.27 | 1.61 | 1.48 | 1.45 |
| 17 | 8.14 | O 92% | 1.09 | 1.25 | 2.32 | 1.55 |
| 18 | 8.56 | O 92% | 0.68 | 0.92 | 0.53 | 0.71 |
| 19 | 8.69 | O 97% | 0.30 | −0.30 | 0.47 | 0.16 |
| 20 | 10.14 | O 94% | 0.21 | 1.40 | 0.28 | 0.63 |
| 21 | 11.30 | O 97% | 0.69 | 0.88 | 1.35 | 0.97 |
| 22 | 15.89 | O 95% | 0.61 | 0.65 | 1.37 | 0.88 |
| 23 | 17.24 | O 96% | 0.13 | 0.11 | 1.23 | 0.49 |
| 24 | 18.65 | O 93% | 0.17 | 0.32 | 1.40 | 0.63 |

Over the whole mesh, with the branches numbered by frequency at each wave vector:

| Branch | Range (THz) | Mean γ | Its standard deviation | Heat capacity at 300 K (k) | Mostly |
| --- | --- | --- | --- | --- | --- |
| 1 | 0.37i to 1.70 | 0.41 | 0.61 | 0.991 | Pb 40% |
| 2 | 0.24 to 1.88 | 0.66 | 0.51 | 0.995 | Hg 53% |
| 3 | 0.39 to 2.12 | 0.85 | 0.43 | 0.994 | Hg 48% |
| 4 | 1.29 to 2.20 | 1.05 | 0.31 | 0.993 | Pb 44% |
| 5 | 1.53 to 2.48 | 0.85 | 0.43 | 0.991 | Pb 41% |
| 6 | 1.98 to 2.68 | 0.82 | 0.30 | 0.988 | Hg 37% |
| 7 | 2.19 to 2.91 | 1.14 | 0.39 | 0.984 | Ba 48% |
| 8 | 2.56 to 3.48 | 1.08 | 0.35 | 0.979 | Ba 53% |
| 9 | 2.76 to 3.88 | 0.99 | 0.30 | 0.974 | Sr 42% |
| 10 | 3.39 to 4.20 | 1.13 | 0.38 | 0.969 | Sr 44% |
| 11 | 4.02 to 5.02 | 1.12 | 0.13 | 0.957 | Sr 62% |
| 12 | 4.74 to 5.34 | 1.22 | 0.20 | 0.948 | Sr 62% |
| 13 | 6.53 to 7.09 | 1.69 | 0.30 | 0.909 | O 88% |
| 14 | 6.74 to 7.30 | 1.60 | 0.17 | 0.900 | O 90% |
| 15 | 7.18 to 8.13 | 1.43 | 0.18 | 0.888 | O 93% |
| 16 | 7.45 to 8.39 | 1.22 | 0.19 | 0.874 | O 94% |
| 17 | 8.27 to 8.78 | 0.75 | 0.21 | 0.856 | O 94% |
| 18 | 8.57 to 8.98 | 0.58 | 0.22 | 0.851 | O 96% |
| 19 | 8.70 to 10.05 | 0.78 | 0.14 | 0.828 | O 95% |
| 20 | 9.96 to 11.26 | 0.74 | 0.27 | 0.791 | O 95% |
| 21 | 11.02 to 12.77 | 0.87 | 0.17 | 0.759 | O 95% |
| 22 | 15.78 to 16.68 | 0.80 | 0.04 | 0.593 | O 95% |
| 23 | 17.10 to 18.10 | 0.53 | 0.02 | 0.545 | O 97% |
| 24 | 18.54 to 20.01 | 0.61 | 0.02 | 0.491 | O 91% |

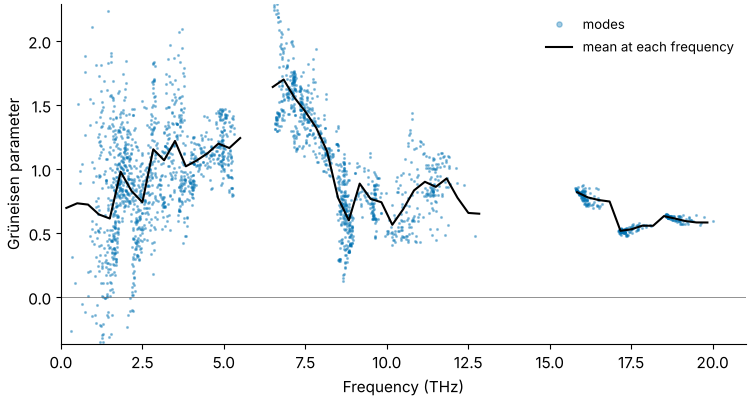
The volume Grüneisen parameters of 2,500 modes of F1 picked at random from the mesh, of which 19 lie outside the plot. A positive one softens as the crystal swells. Modes with a negative one hold 1.9% of the heat capacity at 300 K.

### Expansion to first order

Warming at a fixed cell builds up a thermal pressure, positive in compression, whose slope with temperature is Σ c·γᵢ/V over the modes, where c is a mode's heat capacity. Letting the cell yield turns that into α = S·Σ c·γ/V. At 300 K, Cv = 2.6309 k per atom and V = 19.174 Å³ per atom, so Cv/V = 1.8944 MPa/K.

| Direction | γ, weighted by heat capacity | Thermal pressure's slope (MPa/K) | α (10⁻⁶/K) |
| --- | --- | --- | --- |
| xx | 0.754 | 1.429 | 8.83 |
| yy | 1.076 | 2.038 | 16.95 |
| zz | 1.089 | 2.063 | 7.98 |
| yz | 0.000 | 0.000 | 0.00 |
| xz | 0.163 | 0.309 | −5.21 |
| xy | 0.000 | 0.000 | 0.00 |

The first three add up to a volume coefficient of 33.8×10⁻⁶/K, and the shears are engineering strains. The tensor's principal values are 5.8, 11.0, 17.0×10⁻⁶/K. Zero-point motion alone swells the static cell by 0.43% in volume. The heat capacity at constant pressure adds T·V·α·C·α, which is 0.0258 k per atom at 300 K.

| T (K) | γ = αBV/Cv | α along a (10⁻⁶/K) | along b | along c | α volume | Volume over the static one (%) | Cp (J/(K mol of atoms)) |
| --- | --- | --- | --- | --- | --- | --- | --- |
| 30 | 0.888 | 3.65 | 2.12 | 4.54 | 7.39 | 0.436 | 4.114 |
| 40 | 0.896 | 5.27 | 2.99 | 6.48 | 10.80 | 0.445 | 5.963 |
| 50 | 0.901 | 6.50 | 3.92 | 7.91 | 13.74 | 0.457 | 7.547 |
| 75 | 0.896 | 8.33 | 6.61 | 9.77 | 19.55 | 0.499 | 10.807 |
| 100 | 0.877 | 9.10 | 9.26 | 10.32 | 23.72 | 0.554 | 13.412 |
| 125 | 0.854 | 9.38 | 11.39 | 10.39 | 26.67 | 0.617 | 15.486 |
| 150 | 0.834 | 9.42 | 13.00 | 10.31 | 28.76 | 0.686 | 17.130 |
| 200 | 0.801 | 9.26 | 15.07 | 10.11 | 31.38 | 0.837 | 19.494 |
| 250 | 0.779 | 9.03 | 16.24 | 9.96 | 32.86 | 0.998 | 21.041 |
| 300 | 0.764 | 8.83 | 16.95 | 9.87 | 33.77 | 1.165 | 22.090 |
| 350 | 0.753 | 8.68 | 17.41 | 9.81 | 34.36 | 1.336 | 22.826 |
| 400 | 0.746 | 8.56 | 17.72 | 9.77 | 34.76 | 1.508 | 23.362 |
| 450 | 0.741 | 8.47 | 17.94 | 9.74 | 35.05 | 1.683 | 23.766 |
| 500 | 0.737 | 8.40 | 18.10 | 9.72 | 35.25 | 1.859 | 24.080 |
| 600 | 0.731 | 8.30 | 18.31 | 9.70 | 35.53 | 2.213 | 24.536 |
| 700 | 0.728 | 8.23 | 18.44 | 9.68 | 35.71 | 2.569 | 24.857 |
| 800 | 0.726 | 8.19 | 18.52 | 9.67 | 35.82 | 2.927 | 25.100 |
| 900 | 0.724 | 8.16 | 18.58 | 9.67 | 35.90 | 3.285 | 25.297 |
| 1000 | 0.723 | 8.14 | 18.63 | 9.66 | 35.95 | 3.645 | 25.464 |

Under 30 K the mesh is too coarse for the few modes that count.

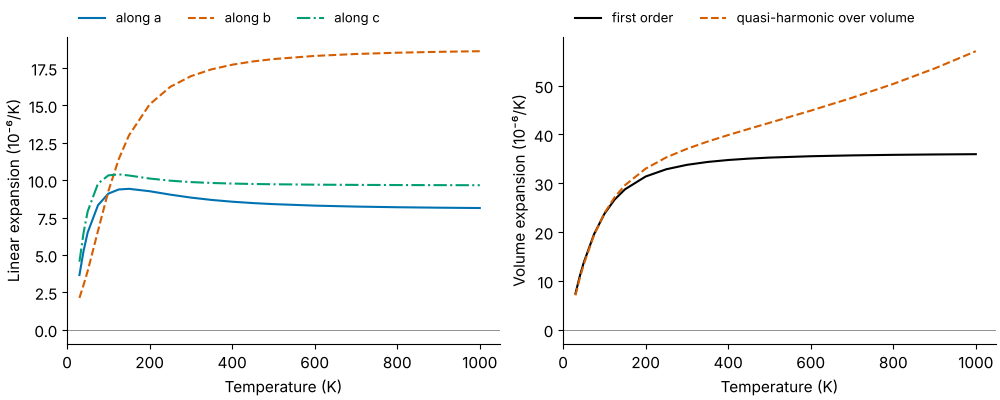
The coefficients of thermal expansion of F1, along the conventional cell's axes to first order (left) and of its volume (right). The quasi-harmonic curve ends where its least free energy leaves the volumes in the fit, or at 1,000 K.

### The quasi-harmonic approximation over volume

At each of these volumes the cell's shape and the atoms were relaxed in the static potential, and the phonons were calculated again. Energies are in meV per atom, the static one being measured from the static minimum.

| Change (%) | Volume (Å³/atom) | Static energy | Static pressure (GPa) | Lowest mode (THz) | Mean (THz) | Phonons' free energy at 0 K | 300 K | 600 K | 900 K | In the fit |
| --- | --- | --- | --- | --- | --- | --- | --- | --- | --- | --- |
| −3.5 | 18.503 | 3.30 | 1.599 | 0.36i | 6.942 | 43.06 | −8.73 | −133.65 | −297.29 | yes |
| −2.0 | 18.791 | 1.06 | 0.898 | 0.36i | 6.900 | 42.81 | −9.46 | −135.05 | −299.37 | yes |
| −1.0 | 18.982 | 0.26 | 0.442 | 0.35i | 6.868 | 42.61 | −10.01 | −136.08 | −300.91 | yes |
| 0.0 | 19.174 | 0.00 | 0.000 | 0.36i | 6.833 | 42.39 | −10.62 | −137.25 | −302.64 | yes |
| 1.0 | 19.366 | 0.25 | −0.425 | 0.34i | 6.797 | 42.17 | −11.18 | −138.31 | −304.22 | yes |
| 2.0 | 19.557 | 1.01 | −0.841 | 0.33i | 6.758 | 41.92 | −11.82 | −139.52 | −306.00 | yes |
| 3.5 | 19.845 | 3.06 | −1.438 | 0.33i | 6.696 | 41.54 | −12.81 | −141.37 | −308.76 | yes |
| 5.0 | 20.133 | 6.15 | −1.995 | 0.32i | 6.631 | 41.13 | −13.86 | −143.38 | −311.73 | yes |
| 7.0 | 20.516 | 11.76 | −2.680 | 0.32i | 6.543 | 40.59 | −15.33 | −146.15 | −315.84 | yes |
| 9.5 | 20.996 | 20.94 | −3.435 | 0.32i | 6.431 | 39.89 | −17.28 | −149.85 | −321.34 | yes |

Modes that are imaginary or under 0.1 THz are left out of the sums, and take their entropy with them. So the fit uses the longest run of volumes round the static one in which a real lowest mode keeps a third of its frequency, the share that is left out changes by under 0.05%, the cell relaxed, and the results lie on smooth curves.

The static energy is fitted by a third-order Birch–Murnaghan curve, which gives the calculated pressures within 0.04 GPa, and the phonons' free energy by a parabola, which misses it at 300 K by at most 0.025 meV per atom. Their sum F is least at the equilibrium volume. There B = V·∂²F/∂V², α = (∂s/∂V)/B with s the entropy, and Cp = Cv + T·V·B·α².

| T (K) | Volume (Å³/atom) | B (GPa) | α volume (10⁻⁶/K) | The same to first order | Cp (J/(K mol of atoms)) |
| --- | --- | --- | --- | --- | --- |
| 0 | 19.2545 | 42.3 | 0.0 | 0.0 | 0.000 |
| 50 | 19.2594 | 42.2 | 13.4 | 13.7 | 7.573 |
| 75 | 19.2675 | 42.1 | 19.4 | 19.5 | 10.843 |
| 100 | 19.2781 | 41.9 | 23.9 | 23.7 | 13.451 |
| 125 | 19.2906 | 41.7 | 27.1 | 26.7 | 15.523 |
| 150 | 19.3043 | 41.5 | 29.6 | 28.8 | 17.164 |
| 200 | 19.3342 | 41.0 | 33.0 | 31.4 | 19.517 |
| 250 | 19.3679 | 40.5 | 35.3 | 32.9 | 21.055 |
| 300 | 19.4028 | 40.0 | 37.1 | 33.8 | 22.097 |
| 350 | 19.4395 | 39.4 | 38.5 | 34.4 | 22.830 |
| 400 | 19.4775 | 38.9 | 39.9 | 34.8 | 23.365 |
| 450 | 19.5168 | 38.3 | 41.1 | 35.0 | 23.773 |
| 500 | 19.5579 | 37.7 | 42.4 | 35.3 | 24.094 |
| 600 | 19.6433 | 36.6 | 44.9 | 35.5 | 24.578 |
| 700 | 19.7343 | 35.3 | 47.5 | 35.7 | 24.945 |
| 800 | 19.8309 | 34.1 | 50.4 | 35.8 | 25.258 |
| 900 | 19.9343 | 32.8 | 53.5 | 35.9 | 25.552 |
| 1000 | 20.0446 | 31.4 | 57.1 | 36.0 | 25.849 |

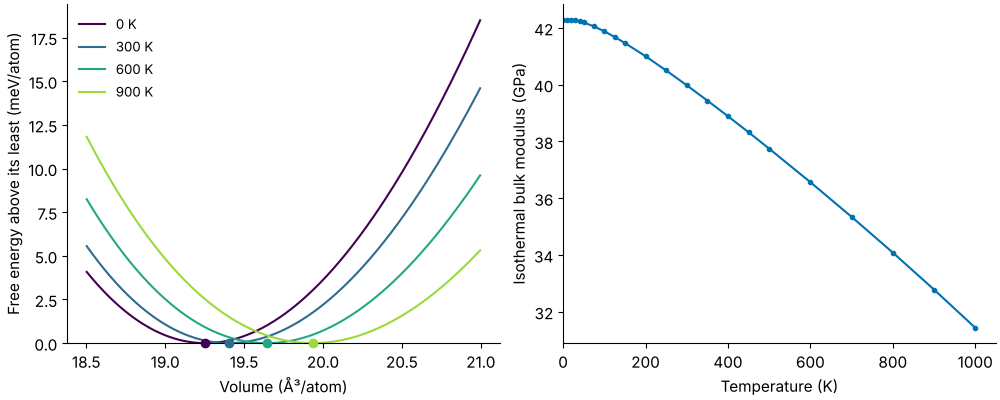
The fitted quasi-harmonic free energy of F1 against volume, each curve measured from its own lowest value, with a dot on each minimum that lies inside the range (left). The bulk modulus is the curvature at the minimum (right).

### Error bars

The first-order calculation was repeated with a supercell of 840 atoms, a mesh of 14×8×8 and strains of ±1.0%. Its lowest mode is 0.07 THz. At 300 K the two runs give the following.

| Run | α along a (10⁻⁶/K) | along b | along c | α volume | γ = αBV/Cv | Static B (GPa) | Cp (J/(K mol of atoms)) | Entropy (J/(K mol of atoms)) |
| --- | --- | --- | --- | --- | --- | --- | --- | --- |
| Main | 8.83 | 16.95 | 9.87 | 33.77 | 0.76 | 42.84 | 22.09 | 31.90 |
| Repeated | 8.60 | 17.22 | 8.69 | 33.25 | 0.75 | 43.02 | 22.09 | 31.92 |

The fit over volume was repeated without an outer volume.

| Fit | B (GPa) | α volume (10⁻⁶/K) |
| --- | --- | --- |
| All volumes | 39.98 | 37.05 |
| Without the smallest | 40.39 | 36.80 |
| Without the largest | 39.87 | 37.18 |

The potential was tested against r²SCAN+rVV10 in a cell of 16 atoms of F1, at rest and with every atom moved at random by about 0.06 Å along each axis, one way and then the opposite way. The part of the forces that changes sign is harmonic, and the part that keeps its sign is anharmonic.

| Part | DFT's rms force (eV/Å) | The potential's over DFT's, by least squares | Rms miss |
| --- | --- | --- | --- |
| Harmonic | 0.6440 | 0.99 | 3% |
| Anharmonic | 0.1191 | 0.98 | 3% |

Scaling each set of constants to match DFT gives a further row. The expansion goes as the cubic constants over the square of the harmonic ones, γ as their plain ratio, B as the harmonic ones, and the entropy as −1.5R times their logarithm.

| Value | Source | Arithmetic | Change |
| --- | --- | --- | --- |
| Volume expansion, first order (10⁻⁶/K) | supercell, mesh and strain | 33.25 − 33.77 | −0.52 |
| Volume expansion, first order (10⁻⁶/K) | the two theories | 37.05 − 33.77 | 3.28 |
| Volume expansion, first order (10⁻⁶/K) | the potential against DFT | 33.77 × (0.99²/0.98 − 1) | 0.00 |
| Volume expansion, quasi-harmonic over volume (10⁻⁶/K) | the two theories | 33.77 − 37.05 | −3.28 |
| Volume expansion, quasi-harmonic over volume (10⁻⁶/K) | the fit's range | 36.80 − 37.05 | −0.25 |
| Volume expansion, quasi-harmonic over volume (10⁻⁶/K) | the potential against DFT | 37.05 × (0.99²/0.98 − 1) | 0.00 |
| Grüneisen parameter, αBV/Cv | supercell, mesh and strain | 0.75 − 0.76 | −0.01 |
| Grüneisen parameter, αBV/Cv | the two theories | 3.28 × 0.0226, which is BV/Cv in 10⁶ K | 0.07 |
| Grüneisen parameter, αBV/Cv | the potential against DFT | 0.76 × (0.99/0.98 − 1) | 0.01 |
| Cp (J/(K mol of atoms)) | supercell, mesh and strain | 22.09 − 22.09 | 0.00 |
| Cp (J/(K mol of atoms)) | the expansion's bar | 2 × 3.32/33.77 × 0.21, which is Cp − Cv | 0.04 |
| Vibrational entropy (J/(K mol of atoms)) | supercell, mesh and strain | 31.92 − 31.90 | 0.02 |
| Vibrational entropy (J/(K mol of atoms)) | the potential against DFT | 1.5R × ln 0.99 | −0.13 |
| Static bulk modulus (GPa) | supercell, mesh and strain | 43.02 − 42.84 | 0.18 |
| Static bulk modulus (GPa) | the potential against DFT | 42.84 × (1/0.99 − 1) | 0.43 |
| Bulk modulus, quasi-harmonic over volume (GPa) | the fit's range | 40.39 − 39.98 | 0.41 |
| Bulk modulus, quasi-harmonic over volume (GPa) | the potential against DFT | 39.98 × (1/0.99 − 1) | 0.40 |

A value's bar is the root of the sum of the squares of its changes, and at least one in the last place that is printed.

## The polymorph's values

| At 300 K | Value | Error bar | The bar covers |
| --- | --- | --- | --- |
| Volume expansion, first order (10⁻⁶/K) | 33.8 | ±3.3 | supercell, mesh and strain; the two theories; the potential against DFT |
| Volume expansion, quasi-harmonic over volume (10⁻⁶/K) | 37.1 | ±3.3 | the two theories; the fit's range; the potential against DFT |
| Grüneisen parameter, αBV/Cv | 0.76 | ±0.07 | supercell, mesh and strain; the two theories; the potential against DFT |
| Cp (J/(K mol of atoms)) | 22.09 | ±0.04 | supercell, mesh and strain; the expansion's bar |
| Vibrational entropy (J/(K mol of atoms)) | 31.90 | ±0.13 | supercell, mesh and strain; the potential against DFT |
| Static bulk modulus (GPa) | 42.8 | ±0.5 | supercell, mesh and strain; the potential against DFT |
| Bulk modulus, quasi-harmonic over volume (GPa) | 40.0 | ±0.6 | the fit's range; the potential against DFT |
| Cp (J/(g K)) | 0.254 | ±0.001 | supercell, mesh and strain; the expansion's bar |
| Debye temperature of the hot limit, from the mean square frequency (K) | 526 | not calculated | nothing |

The linear expansion of F1 at 300 K, to first order and in 10⁻⁶/K, is:

| Run | Along a | Along b | Along c | Least principal value | Middle | Greatest |
| --- | --- | --- | --- | --- | --- | --- |
| Main | 8.8 | 17.0 | 9.9 | 5.8 | 11.0 | 17.0 |
| Repeated with other settings | 8.6 | 17.2 | 8.7 | 6.3 | 9.7 | 17.2 |

No bar covers anharmonicity beyond the quasi-harmonic level or the functional's error. The test against DFT enters only as overall ratios of the forces in a fixed cell, and strains nothing, so the potential's error can be far over these bars, most of all in the bulk modulus. With the force constants interpolated between the supercell's own wave vectors, F1 has imaginary modes down to 0.46i THz, which are left out of any sum that meets them. At q = (0, 0, 1/8) in the conventional cell's reciprocal axes, interpolation gives 0.46i THz, and a supercell that holds that wave vector gives 0.36 THz. So that mode is an artefact of the interpolation. False softness tends to overstate the atoms' thermal motion, and makes other values that hang on the lowest modes less sure. No separate long-range electric term is added to the phonons, so the splitting of longitudinal from transverse optical modes is missing at Γ and rough near it. Values above room temperature assume that the phase survives.
